# Charges and bonding: Os5Pd3, polymorph S1

Os5Pd3 is treated as an alloy, with no charges.

It is one ordered structure, in space group R3m.

Bader's analysis divides space at the surfaces across which the electron density has no gradient, so that each nucleus has a basin. The basins were found in the density of all electrons, rebuilt from the projector-augmented waves, with the weights of Yu and Trinkle in critic2. The smooth valence density was then added up in them, since a grid can't resolve the cusps at the nuclei.

The cell has 16 atoms, and these vectors in Å, which fix the axes x, y and z and all fractional coordinates: a₁ = (-2.7360, 0.0000, 0.0000); a₂ = (1.3680, -2.3694, 0.0000); a₃ = (1.3680, 0.7898, 35.1388). The density is that of r²SCAN+rVV10 in VASP at 600 eV, on a 14×14×1 mesh of k-points, and is tabulated on a grid of 40×40×512 points.

```
       N       E                     dE             d eps       ncg     rms          rms(c)
DAV:   1     0.604301955398E+04    0.60430E+04   -0.18134E+05 17642   0.246E+03
DAV:   2    -0.204417522731E+02   -0.60635E+04   -0.58394E+04 17130   0.103E+03
DAV:   3    -0.782903809933E+03   -0.76246E+03   -0.72356E+03 28380   0.403E+02
DAV:   4    -0.840207315507E+03   -0.57304E+02   -0.54252E+02 28948   0.121E+02
DAV:   5    -0.847091972585E+03   -0.68847E+01   -0.65141E+01 29356   0.264E+01
DAV:   6    -0.848528086244E+03   -0.14361E+01   -0.13567E+01 29948   0.858E+00    0.234E+02
DAV:   7    -0.673980571090E+03    0.17455E+03   -0.61574E+01 23860   0.520E+01    0.202E+02
DAV:   8    -0.795012052003E+03   -0.12103E+03   -0.23801E+02 28908   0.948E+01    0.200E+02
DAV:   9    -0.674109115814E+03    0.12090E+03   -0.25209E+02 25579   0.569E+01    0.118E+02
DAV:  10    -0.670269593679E+03    0.38395E+01   -0.14252E+02 26031   0.451E+01    0.694E+01
DAV:  11    -0.677010174226E+03   -0.67406E+01   -0.61082E+01 23984   0.277E+01    0.339E+01
DAV:  12    -0.674809798762E+03    0.22004E+01   -0.10683E+01 26988   0.131E+01    0.338E+01
DAV:  13    -0.667635159635E+03    0.71746E+01   -0.97304E+00 27284   0.243E+01    0.335E+01
DAV:  14    -0.667405462931E+03    0.22970E+00   -0.13543E+01 27020   0.204E+01    0.263E+01
DAV:  15    -0.666721425045E+03    0.68404E+00   -0.24998E+00 23551   0.666E+00    0.244E+01
DAV:  16    -0.666053673740E+03    0.66775E+00   -0.21390E+00 26444   0.572E+00    0.223E+01
DAV:  17    -0.665393460729E+03    0.66021E+00   -0.29016E+00 25220   0.837E+00    0.183E+01
DAV:  18    -0.665667582636E+03   -0.27412E+00   -0.15975E+01 25460   0.138E+01    0.104E+01
DAV:  19    -0.664881035865E+03    0.78655E+00   -0.20075E+00 25620   0.875E+00    0.869E+00
DAV:  20    -0.664649221781E+03    0.23181E+00   -0.33185E-01 27941   0.298E+00    0.765E+00
DAV:  21    -0.664731417154E+03   -0.82195E-01   -0.15390E-01 28466   0.245E+00    0.654E+00
DAV:  22    -0.664655106821E+03    0.76310E-01   -0.14822E-01 28080   0.206E+00    0.506E+00
DAV:  23    -0.664456098821E+03    0.19901E+00   -0.16468E-01 27354   0.283E+00    0.340E+00
DAV:  24    -0.664439707967E+03    0.16391E-01   -0.94550E-02 26874   0.156E+00    0.268E+00
DAV:  25    -0.664415108991E+03    0.24599E-01   -0.52018E-02 24951   0.104E+00    0.194E+00
DAV:  26    -0.664422370012E+03   -0.72610E-02   -0.36884E-02 26067   0.878E-01    0.205E+00
DAV:  27    -0.664397762838E+03    0.24607E-01   -0.12169E-01 26423   0.180E+00    0.122E+00
DAV:  28    -0.664397459896E+03    0.30294E-03   -0.19831E-02 25548   0.581E-01    0.135E+00
DAV:  29    -0.664398511092E+03   -0.10512E-02   -0.52212E-03 28354   0.391E-01    0.140E+00
DAV:  30    -0.664394441676E+03    0.40694E-02   -0.21514E-02 25682   0.759E-01    0.108E+00
DAV:  31    -0.664395385193E+03   -0.94352E-03   -0.44120E-02 26509   0.995E-01    0.913E-01
DAV:  32    -0.664393318668E+03    0.20665E-02   -0.39165E-03 25679   0.342E-01    0.828E-01
DAV:  33    -0.664395628437E+03   -0.23098E-02   -0.17797E-03 26831   0.212E-01    0.888E-01
DAV:  34    -0.664389907911E+03    0.57205E-02   -0.93320E-03 25575   0.511E-01    0.304E-01
DAV:  35    -0.664390385117E+03   -0.47721E-03   -0.13097E-03 24955   0.218E-01    0.196E-01
DAV:  36    -0.664390784801E+03   -0.39968E-03   -0.15771E-03 23314   0.245E-01    0.294E-01
DAV:  37    -0.664390530797E+03    0.25400E-03   -0.95340E-04 24189   0.162E-01    0.240E-01
DAV:  38    -0.664390216288E+03    0.31451E-03   -0.73972E-04 22252   0.117E-01    0.114E-01
DAV:  39    -0.664390261195E+03   -0.44907E-04   -0.10621E-04 21732   0.440E-02    0.967E-02
DAV:  40    -0.664390247956E+03    0.13239E-04   -0.27049E-05 11588   0.286E-02    0.861E-02
DAV:  41    -0.664390233785E+03    0.14171E-04   -0.14039E-04 19442   0.690E-02    0.715E-02
DAV:  42    -0.664390234280E+03   -0.49417E-06   -0.75326E-05 17932   0.415E-02    0.728E-02
DAV:  43    -0.664390215341E+03    0.18939E-04   -0.33993E-05 16447   0.478E-02    0.448E-02
DAV:  44    -0.664390208048E+03    0.72925E-05   -0.10053E-05 10044   0.182E-02    0.311E-02
DAV:  45    -0.664390207166E+03    0.88235E-06   -0.69284E-06 10122   0.126E-02
   1 F= -.66439021E+03 E0= -.66434247E+03  d E =-.954802E-01
```

This is critic2's table, with the atoms in order of atomic number. Volumes are in bohr³, each of 0.14818 Å³. The last column has the valence electrons in each basin, and the columns cp, ncp and mult, which label the sites, aren't used. Nor are Pop and Lap, the sums of the whole density and its Laplacian, which the cusps spoil.

```
* Integrated atomic properties
# Integrable properties 1 to 4
# Id   cp   ncp   Name  Z   mult     Volume            Pop             Lap          electrons
  1    1    1      Pd   46  --   9.94905939E+01  4.42732657E+01 -4.58721367E-01  1.79997279E+01
  2    2    2      Pd   46  --   9.66267301E+01  4.58246250E+01  4.75686685E-01  1.80694670E+01
  3    3    3      Pd   46  --   1.00080055E+02  4.42715502E+01 -2.41133056E-02  1.80271908E+01
  4    4    4      Pd   46  --   9.98581790E+01  4.45035382E+01 -7.40361497E-01  1.80021816E+01
  5    5    5      Pd   46  --   1.00607958E+02  7.47042499E+01 -2.19540667E+00  1.80350120E+01
  6    6    6      Pd   46  --   9.62503461E+01  4.43214606E+01  3.29592476E+00  1.80614288E+01
  7    7    7      Os   76  --   9.40274231E+01  7.05656062E+01  3.32464819E-02  1.59960232E+01
  8    8    8      Os   76  --   9.25341806E+01  7.64149126E+01  2.30482774E-01  1.59537528E+01
  9    9    9      Os   76  --   9.46859020E+01  7.07029313E+01 -8.73986866E-03  1.60140198E+01
  10   10   10     Os   76  --   9.45562975E+01  7.32279913E+01 -8.90939830E-02  1.60020806E+01
  11   11   11     Os   76  --   9.23491517E+01  7.15875152E+01  3.07685467E-02  1.59497739E+01
  12   12   12     Os   76  --   9.39252164E+01  7.36646870E+01  3.00830827E-02  1.59940851E+01
  13   13   13     Os   76  --   9.45411779E+01  7.77172693E+01 -1.69806087E-02  1.60017537E+01
  14   14   14     Os   76  --   9.47886652E+01  9.71040239E+01 -3.08345342E-02  1.60166593E+01
  15   15   15     Os   76  --   9.64603706E+01  7.15241283E+01 -1.60506673E-01  1.59385649E+01
  16   16   16     Os   76  --   9.64226848E+01  7.80966662E+01 -3.71433824E-01  1.59382793E+01
------------------------------------------------------------------------------------------------
  Sum                            1.53720493E+03  1.05850442E+03  2.57518451E-11  2.68000000E+02
```

critic2 took 2.2 s, reading the grids included, with 16 threads (AMD EPYC).

The basins hold 268.000 of the cell's 268 valence electrons, and fill 227.79 of its 227.79 Å³. An atom's charge is the valence count that the calculation gives it, less the electrons N in its basin. Its radius is that of a sphere of the basin's volume.

| Site | Atoms | Fractional position | Valence | N | Charge (e) | Volume (Å³) | Radius (Å) |
| --- | --- | --- | --- | --- | --- | --- | --- |
| Pd1 | 1 | 0.479 0.239 0.718 | 18 | 18.000 | 0.000 | 14.74 | 1.52 |
| Pd2 | 1 | 0.059 0.529 0.588 | 18 | 18.070 | -0.070 | 14.32 | 1.51 |
| Pd3 | 1 | 0.769 0.884 0.653 | 18 | 18.027 | -0.027 | 14.83 | 1.52 |
| Pd4 | 1 | 0.188 0.594 0.783 | 18 | 18.002 | -0.002 | 14.80 | 1.52 |
| Pd5 | 1 | 0.899 0.949 0.848 | 18 | 18.035 | -0.035 | 14.91 | 1.53 |
| Pd6 | 1 | 0.275 0.638 0.913 | 18 | 18.061 | -0.061 | 14.26 | 1.50 |
| Os1 | 1 | 0.813 0.407 0.220 | 16 | 15.996 | +0.004 | 13.93 | 1.49 |
| Os2 | 1 | 0.357 0.679 0.036 | 16 | 15.954 | +0.046 | 13.71 | 1.48 |
| Os3 | 1 | 0.731 0.366 0.097 | 16 | 16.014 | -0.014 | 14.03 | 1.50 |
| Os4 | 1 | 0.439 0.720 0.159 | 16 | 16.002 | -0.002 | 14.01 | 1.50 |
| Os5 | 1 | 0.977 0.488 0.465 | 16 | 15.950 | +0.050 | 13.68 | 1.48 |
| Os6 | 1 | 0.521 0.760 0.281 | 16 | 15.994 | +0.006 | 13.92 | 1.49 |
| Os7 | 1 | 0.895 0.447 0.342 | 16 | 16.002 | -0.002 | 14.01 | 1.50 |
| Os8 | 1 | 0.603 0.801 0.404 | 16 | 16.017 | -0.017 | 14.05 | 1.50 |
| Os9 | 1 | 0.683 0.842 0.525 | 16 | 15.939 | +0.061 | 14.29 | 1.51 |
| Os10 | 1 | 0.651 0.325 0.976 | 16 | 15.938 | +0.062 | 14.29 | 1.51 |

For an error bar the charges were found again in r²SCAN with lighter settings: 500 eV, a 10×10×1 mesh, a grid of 36×36×432 points and no rVV10.

```
* Integrated atomic properties
# Integrable properties 1 to 4
# Id   cp   ncp   Name  Z   mult     Volume            Pop             Lap          electrons
  1    1    1      Pd   46  --   9.95224077E+01  4.44919018E+01  1.53859504E-01  1.80035141E+01
  2    2    2      Pd   46  --   9.65763660E+01  6.97446524E+01 -3.93534107E+00  1.80688041E+01
  3    3    3      Pd   46  --   1.00089958E+02  4.51339895E+01  1.59671754E+00  1.80245244E+01
  4    4    4      Pd   46  --   9.98691719E+01  4.46020565E+01  3.50836509E-01  1.80049983E+01
  5    5    5      Pd   46  --   1.00646165E+02  4.45901939E+01 -1.00558908E-01  1.80328657E+01
  6    6    6      Pd   46  --   9.61818071E+01  4.44207111E+01  1.19184174E-01  1.80590586E+01
  7    7    7      Os   76  --   9.40272609E+01  7.23012823E+01 -3.81081384E-02  1.59958958E+01
  8    8    8      Os   76  --   9.25230190E+01  6.91536351E+01  1.88012633E-01  1.59534675E+01
  9    9    9      Os   76  --   9.47398612E+01  8.08013493E+01 -1.40572723E-01  1.60154432E+01
  10   10   10     Os   76  --   9.45462497E+01  7.20619653E+01  1.69553046E-01  1.60028973E+01
  11   11   11     Os   76  --   9.23328703E+01  7.30093370E+01  1.51967743E-01  1.59494202E+01
  12   12   12     Os   76  --   9.39438299E+01  6.88976817E+01  3.34688165E-05  1.59949025E+01
  13   13   13     Os   76  --   9.45425752E+01  8.63695833E+01 -4.20249038E-02  1.60030200E+01
  14   14   14     Os   76  --   9.48255687E+01  7.08925741E+01 -9.99759282E-02  1.60172510E+01
  15   15   15     Os   76  --   9.64406759E+01  7.05709119E+01  1.75695137E+00  1.59366634E+01
  16   16   16     Os   76  --   9.63971447E+01  6.91725186E+01 -1.30534322E-01  1.59372768E+01
------------------------------------------------------------------------------------------------
  Sum                            1.53720493E+03  1.02621434E+03  1.25688071E-11  2.68000003E+02
```

critic2 took 1.1 s, reading the grids included, with 16 threads (AMD EPYC).

The error bar is the size of the change in each element's mean. It covers the settings, but neither the functional nor the choice of how to divide space.

| Element | First run (e) | Lighter settings (e) | ± |
| --- | --- | --- | --- |
| Os | +0.019 | +0.019 | 0.000 |
| Pd | -0.033 | -0.032 | 0.000 |

Hirshfeld's rule divides space otherwise. It shares the density at each point among the atoms in proportion to their free, neutral densities, and usually gives smaller charges. Here it was applied to the smooth valence density of the first run.

```
* Integrated atomic properties
# Integrable properties 1 to 4
# Id   cp   ncp   Name  Z   mult     Volume            Pop             Lap          electrons
  1    1    1      Pd   46  --   9.94833232E+01  4.42730779E+01  2.44586355E-04  1.79995369E+01
  2    2    2      Pd   46  --   9.32866791E+01  4.56488801E+01 -6.32842373E-01  1.78917595E+01
  3    3    3      Pd   46  --   9.96882893E+01  4.42577893E+01 -2.39786240E-02  1.80133980E+01
  4    4    4      Pd   46  --   9.98226723E+01  4.45024015E+01  2.07193665E-02  1.80010584E+01
  5    5    5      Pd   46  --   1.00051287E+02  7.46834114E+01 -7.88291329E-02  1.80141644E+01
  6    6    6      Pd   46  --   9.30975159E+01  4.41525900E+01 -6.03737148E-01  1.78905455E+01
  7    7    7      Os   76  --   9.40871890E+01  7.05690125E+01  4.27144319E-03  1.59994239E+01
  8    8    8      Os   76  --   9.31650116E+01  7.64525136E+01  3.18461335E-02  1.59913065E+01
  9    9    9      Os   76  --   9.45267998E+01  7.06936777E+01 -5.34070903E-03  1.60047695E+01
  10   10   10     Os   76  --   9.45087078E+01  7.32255325E+01 -2.74783170E-03  1.59996398E+01
  11   11   11     Os   76  --   9.30303761E+01  7.16282699E+01  4.77173530E-02  1.59904774E+01
  12   12   12     Os   76  --   9.40126811E+01  7.36696856E+01  5.00666220E-03  1.59990688E+01
  13   13   13     Os   76  --   9.44996075E+01  7.77151522E+01  6.83422885E-03  1.59996533E+01
  14   14   14     Os   76  --   9.45941188E+01  9.70927587E+01 -3.30148600E-02  1.60054028E+01
  15   15   15     Os   76  --   9.97094667E+01  7.16832370E+01  6.31694447E-01  1.60996938E+01
  16   16   16     Os   76  --   9.96412068E+01  7.82564309E+01  6.32156457E-01  1.61001019E+01
------------------------------------------------------------------------------------------------
  Sum                            1.53720493E+03  1.05850442E+03 -3.37471384E-10  2.68000000E+02
```

critic2 took 6.4 s, reading the grids included, with 16 threads (AMD EPYC).

| Element | Valence | Mean N | Hirshfeld charge (e) | Bader charge (e) |
| --- | --- | --- | --- | --- |
| Os | 16 | 16.019 | -0.019 | +0.019 |
| Pd | 18 | 17.968 | +0.032 | -0.033 |

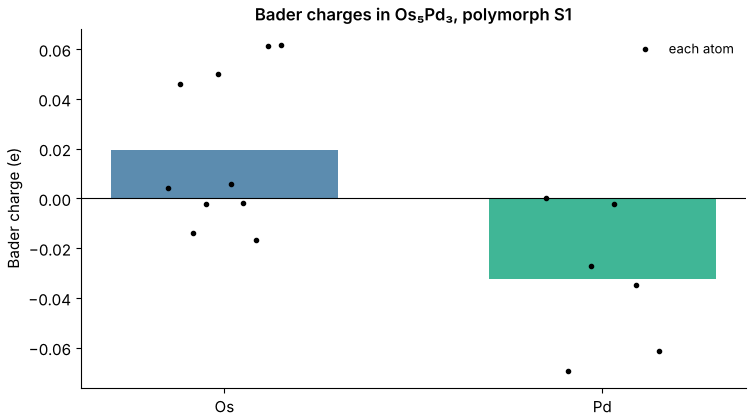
The Bader charge of each atom (dots) and each element's mean (bars).

Neighbours are pairs with no third atom in the sphere that they span, and within 1.2 times either atom's nearest distance, with each distance scaled by the two covalent radii. A contact with under a fifth of the density of the densest one between the same elements is left out, as is one whose line dips twice. Along each pair's straight line the density of all electrons was interpolated, and its least value found. That lies close to the bond critical point of an unbent bond. It is low where closed shells touch, and higher where electrons are shared. Its place divides the distance into two radii.

| Pair | Distance (Å) | In the cell | Least density (e/Å³) | First radius (Å) | Second radius (Å) |
| --- | --- | --- | --- | --- | --- |
| Os5–Os9 | 2.621 | 3 | 0.559 | 1.31 | 1.31 |
| Os10–Os2 | 2.626 | 3 | 0.553 | 1.31 | 1.31 |
| Os1–Os6 | 2.665 | 3 | 0.512 | 1.33 | 1.33 |
| Os6–Os7 | 2.669 | 3 | 0.508 | 1.33 | 1.33 |
| Os1–Os4 | 2.672 | 3 | 0.505 | 1.34 | 1.34 |
| Os2–Os3 | 2.673 | 3 | 0.504 | 1.34 | 1.34 |
| Os5–Os8 | 2.673 | 3 | 0.504 | 1.34 | 1.34 |
| Os3–Os4 | 2.681 | 3 | 0.495 | 1.34 | 1.34 |
| Os7–Os8 | 2.683 | 3 | 0.493 | 1.34 | 1.34 |
| Os1–Os1 | 2.736 | 3 | 0.445 | 1.37 | 1.37 |
| Os2–Os2 | 2.736 | 3 | 0.446 | 1.37 | 1.37 |
| Os3–Os3 | 2.736 | 3 | 0.445 | 1.37 | 1.37 |
| Os4–Os4 | 2.736 | 3 | 0.445 | 1.37 | 1.37 |
| Os5–Os5 | 2.736 | 3 | 0.446 | 1.37 | 1.37 |
| Os6–Os6 | 2.736 | 3 | 0.446 | 1.37 | 1.37 |
| Os7–Os7 | 2.736 | 3 | 0.445 | 1.37 | 1.37 |
| Os8–Os8 | 2.736 | 3 | 0.445 | 1.37 | 1.37 |
| Os9–Os9 | 2.736 | 3 | 0.447 | 1.37 | 1.37 |
| Os10–Os10 | 2.736 | 3 | 0.446 | 1.37 | 1.37 |
| Os10–Pd6 | 2.719 | 3 | 0.383 | 1.36 | 1.36 |
| Os9–Pd2 | 2.727 | 3 | 0.376 | 1.36 | 1.36 |
| Pd1–Pd1 | 2.736 | 3 | 0.303 | 1.37 | 1.37 |
| Pd2–Pd2 | 2.736 | 3 | 0.306 | 1.37 | 1.37 |
| Pd3–Pd3 | 2.736 | 3 | 0.304 | 1.37 | 1.37 |
| Pd4–Pd4 | 2.736 | 3 | 0.302 | 1.37 | 1.37 |
| Pd5–Pd5 | 2.736 | 3 | 0.304 | 1.37 | 1.37 |
| Pd6–Pd6 | 2.736 | 3 | 0.307 | 1.37 | 1.37 |
| Pd1–Pd3 | 2.769 | 3 | 0.285 | 1.38 | 1.38 |
| Pd1–Pd4 | 2.769 | 3 | 0.286 | 1.38 | 1.38 |
| Pd2–Pd3 | 2.779 | 3 | 0.282 | 1.39 | 1.39 |
| Pd5–Pd6 | 2.780 | 3 | 0.280 | 1.39 | 1.39 |
| Pd4–Pd5 | 2.782 | 3 | 0.278 | 1.39 | 1.39 |

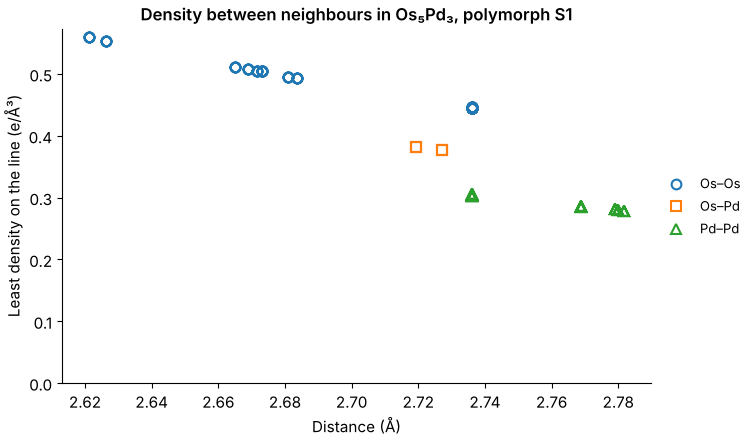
The least electron density on the straight line between each pair of neighbours, against their distance.

This is the density in e/Å³ along the densest contact of each pair of elements, against the share of the way from the first atom to the second.

| Share | Os–Os, 2.62 Å | Os–Pd, 2.72 Å | Pd–Pd, 2.74 Å |
| --- | --- | --- | --- |
| 0.15 | 26.9 | 23.3 | 14.7 |
| 0.20 | 9.91 | 8.81 | 8.14 |
| 0.25 | 4.54 | 3.91 | 3.7 |
| 0.30 | 2.16 | 1.78 | 1.66 |
| 0.35 | 1.16 | 0.913 | 0.819 |
| 0.40 | 0.757 | 0.562 | 0.476 |
| 0.45 | 0.599 | 0.421 | 0.342 |
| 0.50 | 0.559 | 0.383 | 0.307 |
| 0.55 | 0.605 | 0.413 | 0.342 |
| 0.60 | 0.769 | 0.538 | 0.476 |
| 0.65 | 1.17 | 0.871 | 0.819 |
| 0.70 | 2.17 | 1.7 | 1.66 |
| 0.75 | 4.54 | 3.72 | 3.7 |
| 0.80 | 9.89 | 8.14 | 8.14 |
| 0.85 | 26.9 | 14.6 | 14.7 |

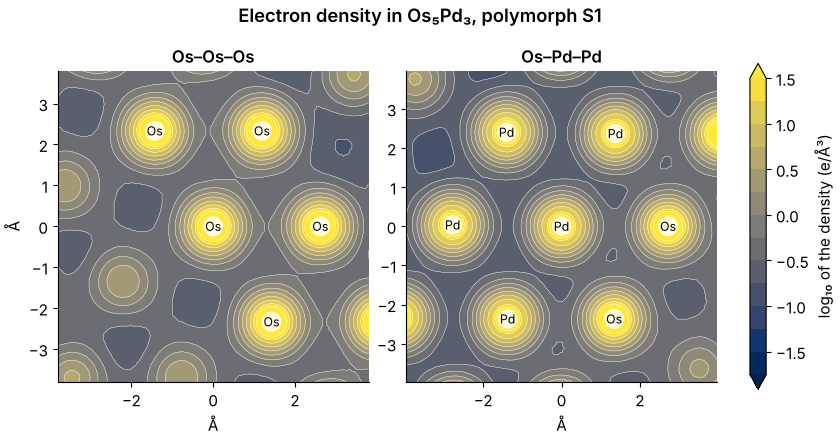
The density of all electrons in planes through Os–Os–Os and Os–Pd–Pd, with contours a quarter of a decade apart. Atoms within 0.35 Å of a plane are labelled.

The electron localisation function, ELF, is near 1 where electrons pair, 0.5 in a uniform gas, and near 0 between closed shells. It was found from the smooth valence orbitals on a grid of 16×16×216 points, so it is only qualitative near a nucleus, and means nothing inside the cores. These are its values along the same lines.

| Share | Os–Os | Os–Pd | Pd–Pd |
| --- | --- | --- | --- |
| 0.25 | 0.66 | 0.64 | 0.59 |
| 0.30 | 0.49 | 0.46 | 0.45 |
| 0.35 | 0.36 | 0.32 | 0.31 |
| 0.40 | 0.35 | 0.27 | 0.23 |
| 0.45 | 0.40 | 0.28 | 0.19 |
| 0.50 | 0.45 | 0.30 | 0.19 |
| 0.55 | 0.41 | 0.28 | 0.19 |
| 0.60 | 0.36 | 0.26 | 0.23 |
| 0.65 | 0.38 | 0.31 | 0.31 |
| 0.70 | 0.49 | 0.43 | 0.45 |
| 0.75 | 0.66 | 0.57 | 0.59 |

| Pair | Mean ELF where the density is least |
| --- | --- |
| Os–Os | 0.41 |
| Os–Pd | 0.30 |
| Pd–Pd | 0.19 |

Its maxima above 0.6 that lie over 0.45 Å from every nucleus mark bonding pairs, lone pairs, or the closed outer shell of an anion or a cation. One this close to a heavy atom can lie inside its core. In a void with almost no density the function is unreliable. This is the highest beside each site.

| Nearest site | ELF | Fractional position | Distance (Å) | Next nearest | Its distance (Å) |
| --- | --- | --- | --- | --- | --- |
| Pd1 | 0.68 | 0.375 0.312 0.708 | 0.53 | Pd3 | 2.38 |
| Pd3 | 0.68 | 0.875 0.062 0.662 | 0.52 | Pd1 | 2.40 |
| Pd4 | 0.68 | 0.125 0.688 0.773 | 0.50 | Pd1 | 2.38 |
| Pd6 | 0.67 | 0.062 0.500 0.907 | 0.54 | Pd5 | 2.47 |
| Pd5 | 0.67 | 0.000 0.125 0.856 | 0.51 | Pd6 | 2.30 |
| Pd2 | 0.67 | 0.000 0.625 0.597 | 0.49 | Pd3 | 2.31 |

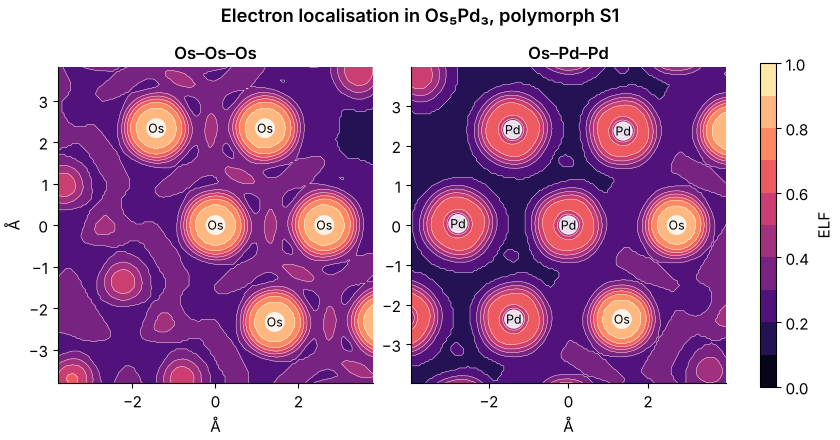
The electron localisation function of the valence electrons in planes through Os–Os–Os and Os–Pd–Pd. Atoms within 0.35 Å of a plane are labelled, and values inside their cores mean nothing. Any specks or ragged edges where the density is low are numerical noise.

VASP averages an electron's electrostatic energy in the smooth density over a small sphere round each nucleus. Between atoms of one element, a lower energy tends to bind the core electrons more tightly. It isn't a core level, which also feels exchange and correlation, and the true shape of the atom's own shells inside its sphere. So calculated core levels can split by more or less. These are VASP's values in eV, with the atoms in order of atomic number.

```
 average (electrostatic) potential at core
       1 -90.7513       2 -91.2089       3 -90.7506       4 -90.7264       5 -90.7204
       6 -91.1870       7 -93.0756       8 -93.1584       9 -93.0192      10 -93.0659
      11 -93.1730      12 -93.0782      13 -93.0642      14 -93.0164      15 -93.0211
      16 -93.0101
```

| Site | Energy at the core (eV) | Below the element's mean (eV) | Madelung potential of the Bader charges (V) |
| --- | --- | --- | --- |
| Pd1 | -90.751 | -0.14 | – |
| Pd2 | -91.209 | +0.32 | -2.54 |
| Pd3 | -90.751 | -0.14 | -5.32 |
| Pd4 | -90.726 | -0.16 | -6.11 |
| Pd5 | -90.720 | -0.17 | -5.37 |
| Pd6 | -91.187 | +0.30 | -2.54 |
| Os1 | -93.076 | +0.01 | +3.77 |
| Os2 | -93.158 | +0.09 | +3.08 |
| Os3 | -93.019 | -0.05 | +3.73 |
| Os4 | -93.066 | 0.00 | +3.63 |
| Os5 | -93.173 | +0.10 | +3.06 |
| Os6 | -93.078 | +0.01 | +3.77 |
| Os7 | -93.064 | 0.00 | +3.63 |
| Os8 | -93.016 | -0.05 | +3.75 |
| Os9 | -93.021 | -0.05 | +0.66 |
| Os10 | -93.010 | -0.06 | +0.70 |

The Madelung potentials are Ewald sums over point charges at the other nuclei. A higher one binds electrons more tightly, but it leaves out the atom's own charge and the shapes of its neighbours, so it need not follow small shifts. Their energy, E = ½ Σ qV, is 0.03 eV per atom with the Bader charges.
